# Isotope shifts of the vibrations: LuGa2W3, polymorph S1

LuGa2W3 is treated as an alloy, with no charges.

The modes are from r²SCAN+rVV10, in our DFT code. The log of the vibrations tells of the occupations.

Changing an isotope changes the masses and leaves the force constants alone, so the shifts show which atoms each line belongs to. The dynamical matrix was built again from the force constants that were calculated for the vibrations at Γ, with each of the elements below in turn given another mass, and modes were paired by the overlap of their eigenvectors. A star marks a pair whose squared overlap is under 0.7, where the new mass mixes neighbouring modes and the shift means little. The masses are physical constants.

| Element | Usual mass (amu) | Substituted mass (amu) |
| --- | --- | --- |
| Ga | 69.723 | 70.925 |

| cm⁻¹ | Symmetry | Ga's share (%), and shift with ⁷¹Ga (cm⁻¹) |
| --- | --- | --- |
| 58.9 | Au | 36, -0.18 |
| 61.2 | Ag | 13, -0.07 |
| 62.7 | Bg | 22, -0.12 |
| 68.6 | Bu | 53, -0.31 |
| 75.0 | Bu | 12, -0.08 |
| 86.1 | Ag | 10, -0.07 |
| 93.3 | Ag | 10, -0.08 |
| 96.0 | Bu | 6, -0.05 |
| 96.7 | Bg | 3, -0.02 |
| 97.1 | Au | 59, -0.49 |
| 97.6 | Bu | 42, -0.34 |
| 106.1 | Au | 100, -0.90 |
| 109.6 | Ag | 77, -0.74 |
| 117.5 | Ag | 22, -0.20 |
| 120.7 | Bg | 1, -0.01 |
| 123.2 | Bu | 3, -0.03 |
| 125.0 | Ag | 40, -0.43 |
| 127.0 | Bu | 23, -0.26 |
| 128.9 | Au | 15, -0.17 |
| 129.8 | Ag | 17, -0.19 |
| 132.7 | Ag | 10, -0.11 |
| 133.1 | Bu | 34, -0.40 |
| 137.4 | Ag | 19, -0.23 |
| 138.5 | Bg | 3, -0.04 |
| 138.5 | Au | 4, -0.05 |
| 139.8 | Bu | 14, -0.17 |
| 142.4 | Au | 0, 0.00 |
| 145.6 | Bu | 15, -0.19 |
| 146.2 | Ag | 8, -0.10 |
| 149.7 | Bu | 20, -0.25 |
| 157.1 | Bu | 70, -0.94 |
| 158.6 | Au | 28, -0.39 |
| 158.6 | Bg | 27, -0.38 |
| 159.4 | Ag | 69, -0.93 |
| 162.8 | Ag | 3, -0.04 |
| 163.0 | Bu | 29, -0.49 |
| 164.4 | Ag | 4, -0.06 |
| 165.8 | Ag | 3, -0.04 |
| 166.9 | Bu | 59, -0.76 |
| 168.3 | Bg | 8, -0.12 |
| 171.1 | Ag | 13, -0.20 |
| 175.6 | Bu | 25, -0.37 |
| 180.8 | Au | 16, -0.26 |
| 183.2 | Ag | 17, -0.28 |
| 183.6 | Au | 41, -0.66 |
| 184.0 | Bg | 39, -0.64 |
| 185.3 | Bu | 14, -0.21 |
| 185.9 | Ag | 17, -0.29 |
| 189.8 | Bu | 18, -0.29 |
| 191.6 | Au | 27, -0.40 |
| 191.7 | Ag | 15, -0.25 |
| 191.8 | Bg | 31, -0.46 |
| 195.7 | Bu | 20, -0.33 |
| 200.7 | Ag | 73, -1.23 |
| 201.2 | Bg | 68, -1.16 |
| 203.5 | Ag | 66, -1.12 |
| 205.0 | Bu | 72, -1.25 |
| 205.4 | Au | 57, -0.99 |
| 207.7 | Bu | 14, -0.24 |
| 209.2 | Ag | 65, -1.14 |
| 225.3 | Bu | 60, -1.13 |
| 225.9 | Ag | 61, -1.16 |
| 227.6 | Bg | 2, -0.06 |
| 231.9 | Bg | 100, -1.97 |
| 232.7 | Bg | 95, -1.88 |
| 277.2 | Bu | 84, -1.98 |
| 277.3 | Ag | 84, -1.97 |
| 277.6 | Bu | 83, -1.95 |
| 279.3 | Ag | 85, -2.02 |

For a small change of mass, or a mode that the element dominates, and unless the mode mixes with a near one of its own symmetry, a shift is close to ω[√(1 − s(1 − m/m′)) − 1], where m and m′ are the two masses and s is the element's share of the kinetic energy. That is exact for a diatomic molecule, and for any mode to first order in the change of mass. For the mode at 279 cm⁻¹ (Ag) with ⁷¹Ga that is 279.3 × [√(1 − 0.853 × 0.0169) − 1] = -2.02 cm⁻¹, against -2.02 from the whole matrix. The shifts are harmonic, and leave out the change of volume and the disorder of a mixture of isotopes.

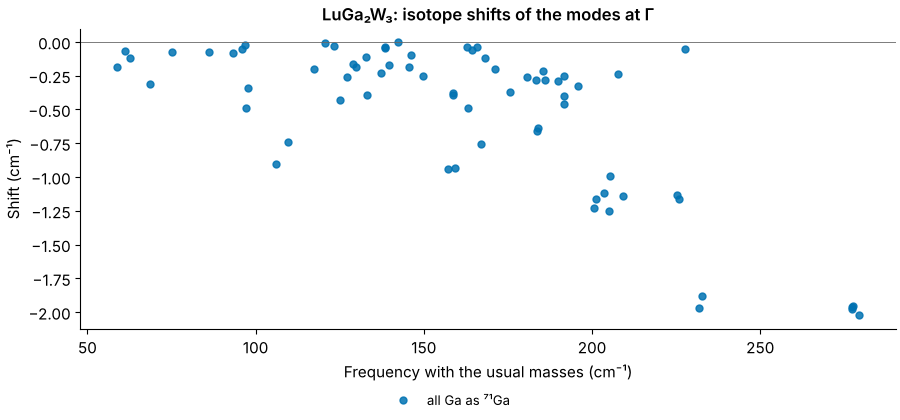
How far each real mode at Γ of polymorph S1 of LuGa2W3 moves when all atoms of one element are given another isotope's mass.
